# The orderings of Sc2SnI8 on framework F2

The nominal charges in Sc2SnI8 are Sc +3, Sn +2 and I -1. This lists ways in which its elements can be arranged on one framework, each relaxed, atoms and cell together. These energies come from a learned interatomic potential, not from DFT, and are for static structures at zero pressure.

Framework F2 was taken from state S2. In its cell of 44 atoms, Sc and Sn share sites, which gives 495 arrangements. With the shared sites taken as alike it has space group P-1, and 2 symmetry operations map the cell on itself. Symmetry leaves 255 distinct ones, and all were relaxed.

The mean cell, in Å and degrees: a 7.291, b 14.436, c 17.080, α 72.8, β 90.0, γ 80.3
Its other atoms, in fractional coordinates:
I 0.375 0.123 0.909
I 0.045 0.625 0.904
I 0.874 0.124 0.034
I 0.545 0.625 0.033
I 0.461 0.375 0.472
I 0.118 0.877 0.469
I 0.961 0.375 0.590
I 0.622 0.874 0.587
I 0.132 0.872 0.716
I 0.450 0.372 0.720
I 0.541 0.625 0.782
I 0.870 0.126 0.785
I 0.038 0.627 0.153
I 0.376 0.126 0.153
I 0.633 0.876 0.344
I 0.950 0.375 0.344
I 0.631 0.872 0.849
I 0.963 0.373 0.847
I 0.122 0.876 0.217
I 0.459 0.375 0.217
I 0.549 0.628 0.281
I 0.866 0.127 0.282
I 0.049 0.625 0.657
I 0.369 0.125 0.653
I 0.457 0.375 0.967
I 0.125 0.875 0.971
I 0.879 0.123 0.526
I 0.537 0.625 0.528
I 0.382 0.125 0.409
I 0.039 0.625 0.410
I 0.954 0.376 0.095
I 0.626 0.877 0.096
The shared sites:
1 0.249 0.999 0.798
2 0.251 0.500 0.801
3 0.749 0.501 0.200
4 0.751 0.001 0.200
5 0.749 0.500 0.443
6 0.750 0.000 0.441
7 0.250 0.501 0.071
8 0.250 0.000 0.071
9 0.750 0.000 0.929
10 0.751 0.500 0.928
11 0.250 0.000 0.557
12 0.250 0.500 0.558

Each line gives the elements on the shared sites in that order, the space group before relaxing if it isn't P1, the number of arrangements that symmetry makes the same as this one, the relaxed volume in Å³/atom, and the energy in meV per atom above the lowest state of Sc2SnI8 that the search found. These are the 100 lowest of the 255, in no order.

Sc Sc Sn Sc Sc Sc Sc Sn Sc Sn Sc Sn, ×2, 38.22, +27.3
Sc Sc Sn Sc Sn Sc Sc Sn Sn Sc Sc Sc, ×2, 38.62, +24.1
Sc Sc Sn Sc Sc Sc Sn Sn Sn Sc Sc Sc, ×2, 38.38, +6.7
Sn Sn Sn Sn Sc Sc Sc Sc Sc Sc Sc Sc, P-1, ×1, 38.63, +11.6
Sn Sc Sn Sn Sn Sc Sc Sc Sc Sc Sc Sc, ×2, 38.85, +28.5
Sn Sc Sn Sn Sc Sc Sn Sc Sc Sc Sc Sc, ×2, 38.52, +11.3
Sc Sc Sc Sn Sc Sc Sn Sc Sc Sn Sc Sn, ×2, 38.36, +27.6
Sc Sn Sn Sc Sc Sc Sc Sn Sn Sc Sc Sc, P-1, ×1, 38.47, +7.3
Sc Sn Sn Sc Sc Sn Sc Sn Sc Sc Sc Sc, ×2, 38.62, +19.7
Sc Sc Sc Sn Sc Sc Sc Sc Sn Sn Sn Sc, ×2, 38.26, +27.5
Sn Sc Sc Sn Sc Sc Sc Sn Sc Sn Sc Sc, ×2, 38.17, +23.7
Sc Sc Sn Sn Sc Sc Sc Sn Sc Sc Sc Sn, ×2, 38.60, +23.3
Sn Sc Sn Sc Sc Sc Sn Sc Sc Sn Sc Sc, ×2, 38.24, +25.8
Sc Sc Sn Sc Sc Sn Sn Sn Sc Sc Sc Sc, ×2, 38.53, +18.6
Sc Sc Sn Sc Sc Sc Sn Sc Sn Sc Sn Sc, ×2, 38.60, +19.2
Sc Sc Sc Sc Sc Sc Sn Sn Sc Sn Sc Sn, ×2, 38.21, +23.8
Sn Sc Sn Sc Sc Sc Sn Sn Sc Sc Sc Sc, ×2, 38.53, +13.0
Sn Sn Sn Sc Sc Sc Sc Sn Sc Sc Sc Sc, ×2, 38.57, +13.3
Sc Sc Sn Sn Sc Sc Sn Sc Sn Sc Sc Sc, ×2, 38.48, +12.2
Sc Sc Sn Sn Sc Sn Sn Sc Sc Sc Sc Sc, ×2, 38.64, +27.6
Sc Sc Sc Sn Sc Sc Sn Sn Sc Sc Sc Sn, ×2, 38.57, +19.9
Sc Sc Sc Sn Sc Sc Sc Sn Sn Sn Sc Sc, ×2, 38.05, +21.9
Sc Sn Sc Sn Sc Sc Sc Sn Sc Sc Sc Sn, ×2, 38.74, +28.4
Sc Sc Sc Sc Sc Sc Sc Sn Sn Sn Sn Sc, ×2, 38.25, +23.9
Sc Sn Sc Sc Sc Sc Sc Sn Sc Sn Sn Sc, ×2, 38.56, +20.0
Sc Sc Sc Sn Sn Sc Sc Sn Sc Sn Sc Sc, ×2, 38.55, +19.5
Sc Sc Sn Sn Sc Sc Sc Sc Sc Sn Sn Sc, ×2, 38.68, +25.8
Sc Sc Sc Sn Sc Sc Sn Sn Sc Sn Sc Sc, ×2, 38.36, +6.3
Sc Sc Sc Sc Sc Sn Sc Sn Sc Sn Sc Sn, ×2, 38.66, +26.9
Sc Sc Sc Sc Sc Sc Sn Sn Sc Sn Sn Sc, ×2, 38.57, +15.5
Sc Sn Sc Sn Sc Sc Sc Sn Sc Sn Sc Sc, ×2, 38.43, +11.2
Sc Sc Sn Sc Sc Sc Sn Sc Sn Sc Sc Sn, ×2, 38.17, +28.7
Sn Sc Sn Sc Sc Sc Sc Sn Sn Sc Sc Sc, ×2, 38.29, +26.3
Sc Sn Sn Sn Sc Sc Sn Sc Sc Sc Sc Sc, ×2, 38.27, +26.8
Sc Sc Sc Sc Sc Sc Sc Sn Sn Sn Sc Sn, ×2, 38.52, +14.1
Sc Sc Sc Sn Sc Sc Sn Sn Sc Sc Sn Sc, ×2, 38.19, +28.5
Sn Sc Sc Sn Sc Sc Sc Sc Sc Sn Sc Sn, ×2, 38.60, +19.3
Sc Sc Sn Sn Sc Sc Sc Sn Sc Sn Sc Sc, ×2, 38.47, +12.3
Sc Sc Sc Sn Sc Sc Sn Sc Sc Sn Sn Sc, ×2, 38.62, +20.2
Sc Sn Sc Sn Sc Sc Sc Sc Sc Sn Sn Sc, ×2, 38.64, +24.0
Sc Sc Sn Sc Sc Sc Sc Sn Sc Sn Sn Sc, ×2, 38.66, +21.2
Sc Sc Sc Sc Sc Sc Sc Sc Sn Sn Sn Sn, ×2, 38.62, +26.6
Sn Sc Sc Sc Sc Sc Sc Sn Sc Sn Sc Sn, ×2, 38.59, +19.5
Sc Sn Sn Sc Sc Sc Sn Sn Sc Sc Sc Sc, ×2, 38.15, +23.7
Sc Sc Sc Sn Sc Sc Sc Sc Sn Sn Sc Sn, ×2, 38.60, +19.6
Sc Sc Sc Sc Sc Sn Sn Sn Sc Sc Sc Sn, ×2, 38.70, +28.2
Sc Sn Sc Sn Sn Sc Sc Sn Sc Sc Sc Sc, ×2, 38.61, +23.4
Sc Sn Sn Sn Sc Sc Sc Sc Sc Sc Sn Sc, ×2, 38.78, +24.1
Sc Sn Sc Sn Sc Sc Sn Sn Sc Sc Sc Sc, ×2, 38.53, +12.8
Sc Sc Sn Sc Sc Sc Sc Sc Sn Sn Sc Sn, ×2, 38.23, +27.2
Sc Sc Sc Sc Sn Sc Sn Sn Sc Sc Sn Sc, ×2, 38.70, +27.9
Sc Sc Sc Sn Sn Sc Sn Sn Sc Sc Sc Sc, ×2, 38.49, +17.9
Sc Sn Sc Sc Sc Sc Sn Sn Sc Sc Sn Sc, ×2, 38.70, +21.1
Sc Sc Sn Sn Sc Sc Sn Sc Sc Sc Sn Sc, ×2, 38.62, +23.5
Sc Sn Sc Sc Sc Sc Sn Sn Sc Sn Sc Sc, ×2, 38.13, +22.1
Sc Sc Sn Sn Sc Sc Sc Sc Sn Sc Sc Sn, ×2, 38.63, +25.2
Sn Sc Sc Sn Sc Sc Sn Sc Sc Sc Sc Sn, ×2, 38.64, +20.6
Sc Sc Sn Sn Sc Sc Sn Sc Sc Sn Sc Sc, ×2, 38.19, +25.2
Sc Sc Sc Sn Sc Sc Sc Sn Sc Sn Sn Sc, ×2, 38.20, +28.7
Sn Sc Sn Sc Sc Sc Sc Sn Sc Sc Sc Sn, ×2, 38.69, +25.8
Sc Sn Sn Sn Sc Sc Sc Sc Sc Sn Sc Sc, ×2, 38.33, +27.4
Sc Sc Sc Sc Sc Sc Sn Sn Sn Sc Sc Sn, ×2, 38.56, +15.5
Sc Sc Sc Sc Sn Sc Sn Sn Sc Sn Sc Sc, ×2, 38.19, +23.6
Sc Sn Sn Sn Sc Sc Sc Sn Sc Sc Sc Sc, ×2, 38.51, +11.3
Sc Sn Sc Sn Sc Sc Sn Sc Sc Sc Sn Sc, ×2, 38.68, +25.8
Sc Sc Sn Sc Sc Sc Sn Sn Sc Sc Sn Sc, ×2, 38.60, +20.4
Sc Sc Sn Sn Sc Sc Sn Sn Sc Sc Sc Sc, ×2, 38.30, +9.9
Sc Sc Sn Sn Sn Sc Sc Sn Sc Sc Sc Sc, ×2, 38.66, +27.3
Sc Sn Sn Sc Sc Sc Sc Sn Sc Sc Sn Sc, ×2, 38.64, +20.9
Sn Sc Sn Sn Sc Sc Sc Sc Sc Sc Sc Sn, ×2, 38.76, +23.8
Sc Sc Sc Sn Sn Sc Sn Sc Sc Sn Sc Sc, ×2, 38.35, +27.3
Sc Sn Sn Sc Sc Sc Sc Sn Sc Sn Sc Sc, ×2, 38.14, +23.7
Sc Sc Sn Sc Sc Sc Sc Sn Sn Sc Sc Sn, ×2, 38.55, +19.8
Sc Sc Sc Sc Sc Sc Sn Sc Sn Sc Sn Sn, ×2, 38.70, +28.0
Sc Sc Sn Sc Sc Sc Sn Sn Sc Sn Sc Sc, ×2, 38.09, +21.6
Sn Sc Sc Sc Sc Sc Sn Sn Sc Sc Sc Sn, ×2, 38.69, +21.0
Sn Sc Sn Sn Sc Sc Sc Sc Sc Sn Sc Sc, ×2, 38.58, +13.3
Sn Sc Sc Sc Sc Sc Sn Sn Sc Sn Sc Sc, ×2, 38.49, +7.5
Sc Sc Sn Sc Sc Sc Sn Sn Sc Sc Sc Sn, ×2, 38.18, +28.8
Sc Sc Sn Sc Sc Sc Sc Sn Sn Sn Sc Sc, ×2, 38.51, +7.9
Sn Sc Sc Sc Sn Sc Sc Sn Sc Sn Sc Sc, ×2, 38.66, +20.9
Sc Sc Sn Sc Sc Sn Sc Sn Sc Sn Sc Sc, ×2, 38.63, +19.9
Sn Sn Sc Sn Sc Sc Sc Sn Sc Sc Sc Sc, ×2, 38.30, +26.9
Sc Sc Sn Sc Sc Sc Sc Sn Sn Sc Sn Sc, ×2, 38.37, +28.1
Sc Sc Sn Sn Sc Sc Sc Sn Sn Sc Sc Sc, ×2, 38.19, +25.1
Sc Sc Sc Sn Sc Sc Sn Sc Sn Sc Sn Sc, ×2, 38.27, +27.5
Sn Sc Sc Sn Sc Sc Sn Sn Sc Sc Sc Sc, ×2, 38.12, +23.4
Sn Sc Sc Sn Sc Sc Sn Sc Sc Sn Sc Sc, P-1, ×1, 38.50, +7.2
Sc Sc Sn Sn Sc Sc Sc Sc Sn Sn Sc Sc, ×2, 38.60, +13.3
Sc Sc Sc Sc Sc Sc Sn Sn Sn Sn Sc Sc, P-1, ×1, 38.35, +1.4
Sc Sc Sn Sc Sc Sc Sc Sc Sn Sn Sn Sc, ×2, 38.63, +20.0
Sn Sc Sc Sc Sc Sc Sn Sc Sc Sn Sn Sc, ×2, 38.69, +24.7
Sn Sc Sn Sc Sc Sc Sc Sn Sc Sn Sc Sc, ×2, 38.59, +13.5
Sc Sc Sc Sc Sc Sc Sn Sn Sn Sc Sn Sc, ×2, 38.26, +24.0
Sc Sc Sc Sc Sc Sn Sn Sn Sc Sn Sc Sc, ×2, 38.53, +14.3
Sc Sc Sc Sc Sc Sc Sc Sn Sc Sn Sn Sn, ×2, 38.67, +28.0
Sc Sc Sc Sn Sc Sc Sc Sn Sc Sn Sc Sn, ×2, 38.55, +18.8
Sc Sn Sc Sc Sc Sc Sc Sn Sn Sc Sn Sc, ×2, 38.37, +27.7
Sn Sc Sn Sn Sc Sc Sc Sn Sc Sc Sc Sc, ×2, 38.28, +27.0
Sc Sc Sc Sn Sc Sc Sn Sn Sn Sc Sc Sc, ×2, 38.15, +22.0

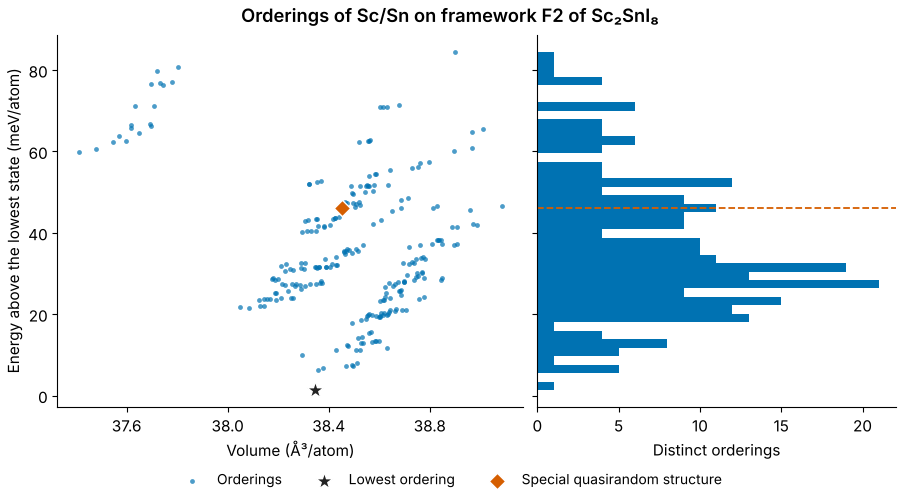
The 255 distinct orderings of Sc/Sn in the 44-atom cell of framework F2 lie from +1.4 to +84.5 meV/atom once relaxed. The special quasirandom structure lies at +46.0. The mean over all arrangements is +36.0.
